# The statistical mechanics of GdTc4Pt12

GdTc4Pt12 is treated as an alloy, with no charges. This works out the orderings within each of its polymorphs, which polymorph is lowest at each temperature, and whether it would split into other compounds. These energies come from a learned interatomic potential, not from DFT, and are for static structures at zero pressure. Heights are in meV per atom above the lowest state that the search found. A structure is given by its space group, its conventional cell in Å and degrees, and one atom of each site, with its Wyckoff position and fractional coordinates. Wave vectors and meshes refer to the primitive cell that was calculated, which isn't always the one printed. An atom's neighbours are those within 1.2 times the distance of its nearest, with each distance scaled by the two atoms' covalent radii, and any within the sum of those radii.

## Exchanges

The energy in eV to exchange two atoms and relax, from the cheapest to the dearest exchange tried:
In S4, in a cell of 34 atoms: Tc with Gd, 1.57 to 3.39; Tc with Pt, 0.04 to 1.02; Gd with Pt, 0.63 to 2.96.
In S11, in a cell of 34 atoms: Tc with Gd, 0.98 to 2.60; Tc with Pt, 0.13 to 2.39; Gd with Pt, 1.45 to 2.91.
In S157, in a cell of 34 atoms: Tc with Gd, 0.80 to 2.90; Tc with Pt, 0.14 to 1.45; Gd with Pt, 0.79 to 3.02.

## Framework F1

Framework F1 was taken from state S4. In its cell of 34 atoms, Tc and Pt share sites, which gives 10518300 arrangements. With the shared sites taken as alike it has space group C2/m, and 4 symmetry operations map the cell on itself. 3635 distinct ones were relaxed. A lattice cluster expansion proposed most of them, by importance sampling, but every energy is the potential's own.

At 300 K, kT = 0.02585 eV. For F1, the 10 largest terms g exp(−ΔE/kT), with ΔE in eV for the cell of 34 atoms above its lowest ordering, and g the number of arrangements that an ordering stands for:
11.89 × exp(−0.0254/0.02585) = 4.459
36.87 × exp(−0.0745/0.02585) = 2.067
2 × exp(−0.0000/0.02585) = 2
2 × exp(−0.0064/0.02585) = 1.564
2 × exp(−0.0129/0.02585) = 1.213
33.78 × exp(−0.1049/0.02585) = 0.5835
2 × exp(−0.0328/0.02585) = 0.5629
2 × exp(−0.0430/0.02585) = 0.3789
2 × exp(−0.0477/0.02585) = 0.316
2 × exp(−0.0512/0.02585) = 0.276
The other 3625 orderings add 3.837.
Z = 17.26, so F = −kT ln Z = -0.0736 eV for the cell, or -2.17 meV/atom. The mean ΔE is 0.0475 eV, so S = ln Z + ⟨ΔE⟩/kT = 2.848 + 1.838 = 4.686 k for the cell, against ln 10518300 = 16.169 k for a random arrangement.

At 900 K, kT = 0.07756 eV. For F1, the 10 largest terms g exp(−ΔE/kT), with ΔE in eV for the cell of 34 atoms above its lowest ordering, and g the number of arrangements that an ordering stands for:
36.87 × exp(−0.0745/0.07756) = 14.11
193.2 × exp(−0.2271/0.07756) = 10.34
33.78 × exp(−0.1049/0.07756) = 8.732
11.89 × exp(−0.0254/0.07756) = 8.577
107 × exp(−0.2129/0.07756) = 6.871
68.71 × exp(−0.1919/0.07756) = 5.789
154.5 × exp(−0.2624/0.07756) = 5.244
31.05 × exp(−0.1405/0.07756) = 5.075
189.9 × exp(−0.2889/0.07756) = 4.582
58.55 × exp(−0.2020/0.07756) = 4.329
The other 3625 orderings add 296.9.
Z = 370.5, so F = −kT ln Z = -0.4587 eV for the cell, or -13.49 meV/atom. The mean ΔE is 0.2742 eV, so S = ln Z + ⟨ΔE⟩/kT = 5.915 + 3.535 = 9.450 k for the cell, against ln 10518300 = 16.169 k for a random arrangement.

For F1 against temperature: the mean energy and the free energy of the arrangements (meV/atom above the lowest state, without vibrations), their entropy and heat capacity (k per atom), the lowest ordering's share, and the Warren–Cowley parameters of nearest shared sites (Tc-Pt), which are negative where unlike neighbours are commoner than by chance. Where the atoms' sizes differ much, that shell can miss the longer bonds, and since the parameters are normalised by the overall composition they can then pass their usual bounds. An ordering's symmetry copies count as arrangements here. A random arrangement's entropy is 0.476 k per atom.
100 K: E +0.2, F -0.4, S 0.068, C 0.045, lowest 49%, α 0.06; 15% rests on samples worth 1 independent ones
200 K: E +0.7, F -1.1, S 0.106, C 0.068, lowest 22%, α 0.07; 38% rests on samples worth 2 independent ones
300 K: E +1.4, F -2.2, S 0.138, C 0.093, lowest 12%, α 0.07; 47% rests on samples worth 3 independent ones
450 K: E +2.9, F -4.2, S 0.185, C 0.137, lowest 4.8%, α 0.07; 59% rests on samples worth 8 independent ones
600 K: E +4.8, F -6.9, S 0.226, C 0.143, lowest 2.1%, α 0.06; 69% rests on samples worth 24 independent ones
750 K: E +6.5, F -10.0, S 0.256, C 0.128, lowest 1.0%, α 0.05; 77% rests on samples worth 58 independent ones
900 K: E +8.1, F -13.5, S 0.278, C 0.113, lowest 0.5%, α 0.04; 83% rests on samples worth 108 independent ones
1050 K: E +9.5, F -17.2, S 0.295, C 0.103, lowest 0.3%, α 0.03; 87% rests on samples worth 167 independent ones
1200 K: E +10.8, F -21.1, S 0.308, C 0.097, lowest 0.2%, α 0.03; 89% rests on samples worth 228 independent ones
1500 K: E +13.1, F -29.3, S 0.328, C 0.088, lowest 0.1%, α 0.02; 93% rests on samples worth 342 independent ones
1800 K: E +15.3, F -38.0, S 0.344, C 0.082, lowest under 0.05%, α 0.01; 95% rests on samples worth 427 independent ones

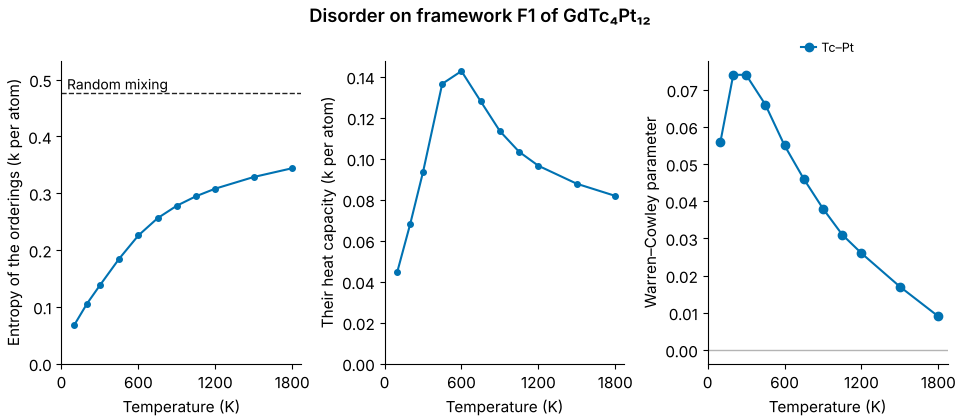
The orderings of framework F1 in equilibrium, without vibrations. Their entropy is 0.138 k per atom at 300 K and 0.278 at 900 K, against 0.476 for random mixing. A negative Warren–Cowley parameter means that unlike neighbours are commoner than by chance.

The lowest ordering of F1:
Cm; a 16.261, b 3.904, c 16.468, α 90.0, β 90.1, γ 90.0
Gd 2a 0.592 0.000 0.002
Gd 2a 0.854 0.500 0.942
Tc 2a 0.938 0.000 0.589
Tc 2a 0.917 0.500 0.691
Tc 2a 0.565 0.000 0.615
Tc 2a 0.642 0.500 0.272
Tc 2a 0.673 0.500 0.640
Tc 2a 0.506 0.500 0.352
Tc 2a 0.829 0.500 0.562
Tc 2a 0.535 0.000 0.251
Pt 2a 0.739 0.500 0.414
Pt 2a 0.676 0.000 0.160
Pt 2a 0.503 0.000 0.843
Pt 2a 0.791 0.500 0.189
Pt 2a 0.890 0.500 0.329
Pt 2a 0.712 0.500 0.040
Pt 2a 0.558 0.500 0.132
Pt 2a 0.766 0.000 0.302
Pt 2a 0.585 0.500 0.504
Pt 2a 0.618 0.500 0.875
Pt 2a 0.531 0.500 0.726
Pt 2a 0.828 0.000 0.071
Pt 2a 0.944 0.500 0.101
Pt 2a 0.734 0.000 0.900
Pt 2a 0.857 0.000 0.446
Pt 2a 0.887 0.000 0.812
Pt 2a 0.708 0.000 0.531
Pt 2a 0.972 0.500 0.475
Pt 2a 0.767 0.500 0.784
Pt 2a 0.620 0.000 0.386
Pt 2a 0.914 0.000 0.216
Pt 2a 0.798 0.000 0.671
Pt 2a 0.652 0.000 0.753
Pt 2a 0.973 0.000 0.971
Gd has 14 neighbours at 2.79–3.90 Å (uncounted ones from 3.99); Tc has 12 neighbours at 2.56–2.88 Å; Pt has 4 to 12 neighbours at 2.62–3.00 Å (uncounted ones from 2.84).
Volume 15.37 Å³/atom. Energy 0.0 meV/atom.

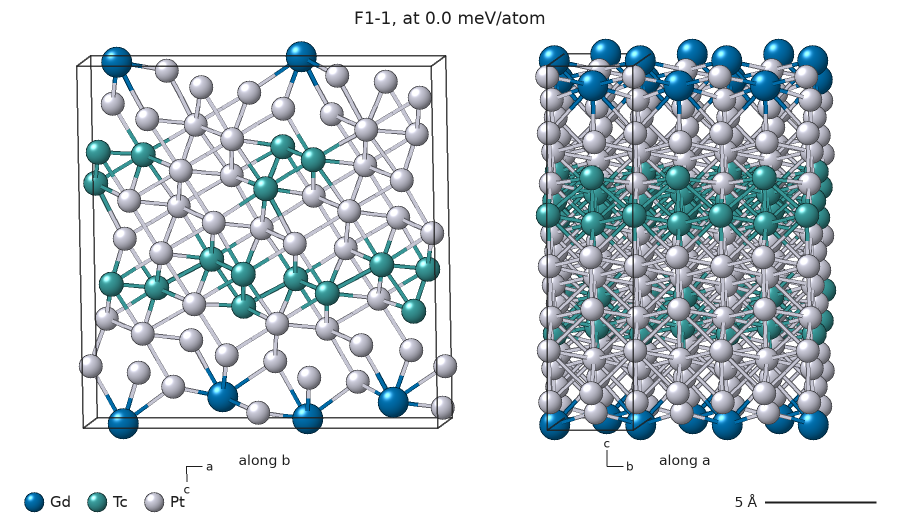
F1-1, at 0.0 meV/atom, seen along b (left) and along a (right), with its conventional cell outlined.

The special quasirandom structure of F1, relaxed:
Cm; a 16.228, b 3.918, c 16.504, α 90.0, β 90.4, γ 90.0
Gd 2a 0.098 0.500 0.999
Gd 2a 0.355 0.000 0.062
Tc 2a 0.189 0.500 0.841
Tc 2a 0.335 0.500 0.919
Tc 2a 0.190 0.000 0.366
Tc 2a 0.008 0.000 0.641
Tc 2a 0.359 0.500 0.552
Tc 2a 0.216 0.500 0.469
Tc 2a 0.331 0.000 0.446
Tc 2a 0.473 0.500 0.025
Pt 2a 0.447 0.500 0.415
Pt 2a 0.248 0.000 0.584
Pt 2a 0.008 0.500 0.151
Pt 2a 0.302 0.000 0.813
Pt 2a 0.393 0.000 0.668
Pt 2a 0.220 0.000 0.952
Pt 2a 0.069 0.000 0.873
Pt 2a 0.420 0.000 0.303
Pt 2a 0.274 0.500 0.698
Pt 2a 0.099 0.000 0.500
Pt 2a 0.121 0.000 0.126
Pt 2a 0.072 0.500 0.388
Pt 2a 0.040 0.000 0.273
Pt 2a 0.154 0.000 0.729
Pt 2a 0.446 0.000 0.906
Pt 2a 0.237 0.500 0.103
Pt 2a 0.394 0.500 0.185
Pt 2a 0.476 0.000 0.530
Pt 2a 0.271 0.000 0.217
Pt 2a 0.039 0.500 0.754
Pt 2a 0.125 0.500 0.611
Pt 2a 0.424 0.500 0.786
Pt 2a 0.301 0.500 0.331
Pt 2a 0.156 0.500 0.247
Gd has 14 neighbours at 2.81–3.92 Å (uncounted ones from 3.94); Tc has 7 to 12 neighbours at 2.63–3.08 Å (uncounted ones from 2.90); Pt has 6 to 12 neighbours at 2.64–2.98 Å (uncounted ones from 2.77).
Volume 15.43 Å³/atom. Energy +114.8 meV/atom.

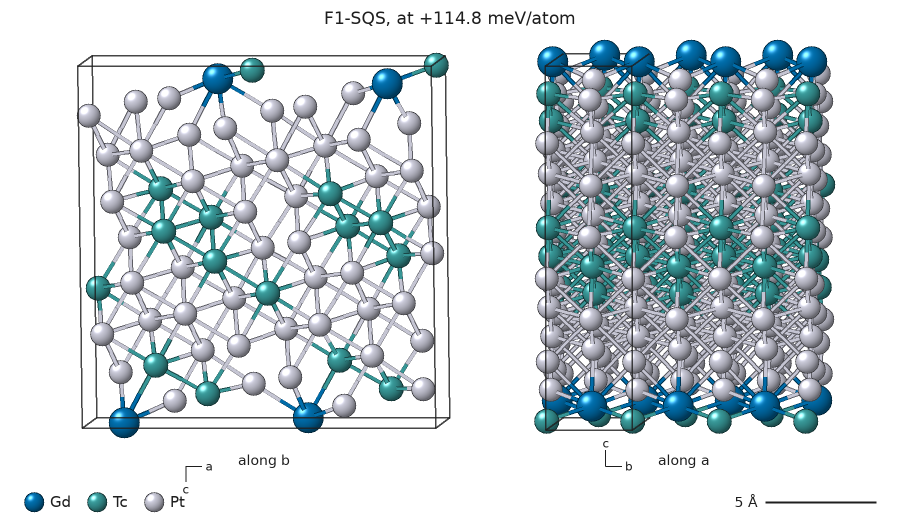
F1-SQS, at +114.8 meV/atom, seen along b (left) and along a (right), with its conventional cell outlined.

## Framework F2

Framework F2 was taken from state S11. In its cell of 34 atoms, Tc and Pt share sites, which gives 10518300 arrangements. With the shared sites taken as alike it has space group P2/m, and 4 symmetry operations map the cell on itself. 1589 distinct ones were relaxed. A lattice cluster expansion proposed most of them, by importance sampling, but every energy is the potential's own.

At 300 K, kT = 0.02585 eV. For F2, the 10 largest terms g exp(−ΔE/kT), with ΔE in eV for the cell of 34 atoms above its lowest ordering, and g the number of arrangements that an ordering stands for:
4.465 × exp(−0.0000/0.02585) = 4.465
5.395 × exp(−0.0336/0.02585) = 1.473
35.51 × exp(−0.0841/0.02585) = 1.37
2 × exp(−0.0114/0.02585) = 1.287
64.34 × exp(−0.1067/0.02585) = 1.037
123.8 × exp(−0.1254/0.02585) = 0.9673
16.9 × exp(−0.0769/0.02585) = 0.8641
8.377 × exp(−0.0698/0.02585) = 0.5629
10.19 × exp(−0.0791/0.02585) = 0.4783
2 × exp(−0.0416/0.02585) = 0.3993
The other 1579 orderings add 3.56.
Z = 16.46, so F = −kT ln Z = -0.0724 eV for the cell, or -2.13 meV/atom. The mean ΔE is 0.0566 eV, so S = ln Z + ⟨ΔE⟩/kT = 2.801 + 2.190 = 4.991 k for the cell, against ln 10518300 = 16.169 k for a random arrangement.

At 900 K, kT = 0.07756 eV. For F2, the 10 largest terms g exp(−ΔE/kT), with ΔE in eV for the cell of 34 atoms above its lowest ordering, and g the number of arrangements that an ordering stands for:
123.8 × exp(−0.1254/0.07756) = 24.56
64.34 × exp(−0.1067/0.07756) = 16.25
35.51 × exp(−0.0841/0.07756) = 12
102.4 × exp(−0.1840/0.07756) = 9.543
194.6 × exp(−0.2419/0.07756) = 8.601
106.1 × exp(−0.1993/0.07756) = 8.125
86.64 × exp(−0.1848/0.07756) = 8.001
2775 × exp(−0.4716/0.07756) = 6.341
16.9 × exp(−0.0769/0.07756) = 6.273
272.5 × exp(−0.2980/0.07756) = 5.842
The other 1579 orderings add 223.
Z = 328.5, so F = −kT ln Z = -0.4494 eV for the cell, or -13.22 meV/atom. The mean ΔE is 0.2393 eV, so S = ln Z + ⟨ΔE⟩/kT = 5.795 + 3.085 = 8.880 k for the cell, against ln 10518300 = 16.169 k for a random arrangement.

For F2 against temperature: the mean energy and the free energy of the arrangements (meV/atom above the lowest state, without vibrations), their entropy and heat capacity (k per atom), the lowest ordering's share, and the Warren–Cowley parameters of nearest shared sites (Tc-Pt), which are negative where unlike neighbours are commoner than by chance. Where the atoms' sizes differ much, that shell can miss the longer bonds, and since the parameters are normalised by the overall composition they can then pass their usual bounds. An ordering's symmetry copies count as arrangements here. A random arrangement's entropy is 0.476 k per atom.
100 K: E +1.6, F +1.1, S 0.057, C 0.024, lowest 86%, α -0.03; 89% rests on samples worth 1 independent ones
200 K: E +2.2, F +0.5, S 0.099, C 0.109, lowest 55%, α -0.03; 78% rests on samples worth 2 independent ones
300 K: E +3.2, F -0.6, S 0.147, C 0.116, lowest 27%, α -0.01; 77% rests on samples worth 6 independent ones
450 K: E +4.6, F -2.8, S 0.190, C 0.100, lowest 10%, α 0.00; 82% rests on samples worth 14 independent ones
600 K: E +5.9, F -5.4, S 0.219, C 0.102, lowest 4.5%, α 0.00; 86% rests on samples worth 21 independent ones
750 K: E +7.2, F -8.4, S 0.242, C 0.106, lowest 2.4%, α 0.00; 88% rests on samples worth 33 independent ones
900 K: E +8.6, F -11.7, S 0.261, C 0.104, lowest 1.4%, α 0.00; 91% rests on samples worth 49 independent ones
1050 K: E +9.9, F -15.2, S 0.277, C 0.099, lowest 0.8%, α 0.00; 92% rests on samples worth 68 independent ones
1200 K: E +11.1, F -18.8, S 0.290, C 0.093, lowest 0.6%, α 0.00; 94% rests on samples worth 86 independent ones
1500 K: E +13.4, F -26.6, S 0.309, C 0.084, lowest 0.3%, α -0.01; 95% rests on samples worth 115 independent ones
1800 K: E +15.5, F -34.8, S 0.324, C 0.082, lowest 0.2%, α -0.01; 96% rests on samples worth 133 independent ones

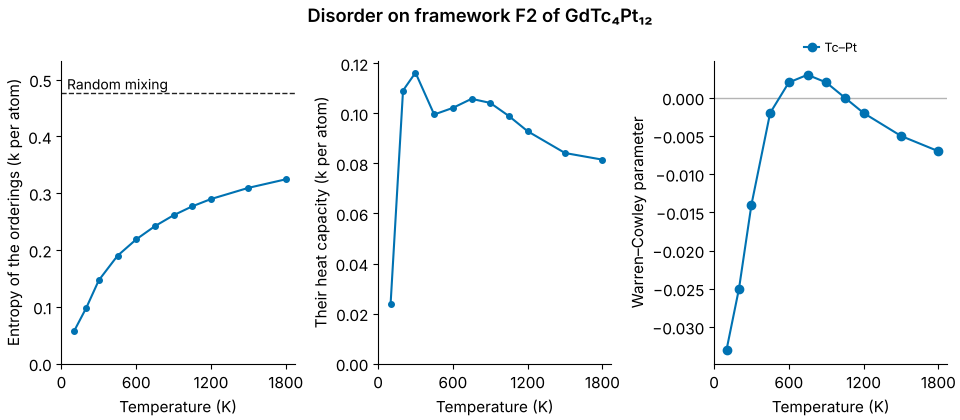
The orderings of framework F2 in equilibrium, without vibrations. Their entropy is 0.147 k per atom at 300 K and 0.261 at 900 K, against 0.476 for random mixing. A negative Warren–Cowley parameter means that unlike neighbours are commoner than by chance.

The lowest ordering of F2:
Pm; a 10.116, b 3.902, c 14.021, α 90.0, β 109.4, γ 90.0
Gd 1a 0.971 0.000 0.852
Gd 1a 0.029 0.000 0.149
Tc 1b 0.425 0.500 0.066
Tc 1a 0.605 0.000 0.093
Tc 1a 0.898 0.000 0.551
Tc 1b 0.518 0.500 0.643
Tc 1a 0.334 0.000 0.614
Tc 1b 0.712 0.500 0.527
Tc 1a 0.450 0.000 0.203
Tc 1b 0.879 0.500 0.421
Pt 1a 0.548 0.000 0.785
Pt 1a 0.732 0.000 0.669
Pt 1b 0.351 0.500 0.757
Pt 1b 0.999 0.500 0.000
Pt 1b 0.813 0.500 0.118
Pt 1b 0.193 0.500 0.884
Pt 1a 0.151 0.000 0.729
Pt 1a 0.781 0.000 0.968
Pt 1b 0.749 0.500 0.818
Pt 1a 0.221 0.000 0.033
Pt 1b 0.941 0.500 0.696
Pt 1b 0.587 0.500 0.947
Pt 1a 0.394 0.000 0.916
Pt 1b 0.058 0.500 0.304
Pt 1b 0.254 0.500 0.180
Pt 1a 0.848 0.000 0.269
Pt 1a 0.673 0.000 0.386
Pt 1b 0.647 0.500 0.237
Pt 1b 0.114 0.500 0.586
Pt 1b 0.473 0.500 0.355
Pt 1b 0.294 0.500 0.473
Pt 1a 0.270 0.000 0.325
Pt 1a 0.083 0.000 0.448
Pt 1a 0.501 0.000 0.504
Gd has 14 neighbours at 2.79–3.90 Å; Tc has 12 neighbours at 2.53–2.94 Å; Pt has 4 to 12 neighbours at 2.64–2.95 Å (uncounted ones from 2.79).
Volume 15.35 Å³/atom. Energy +1.5 meV/atom.

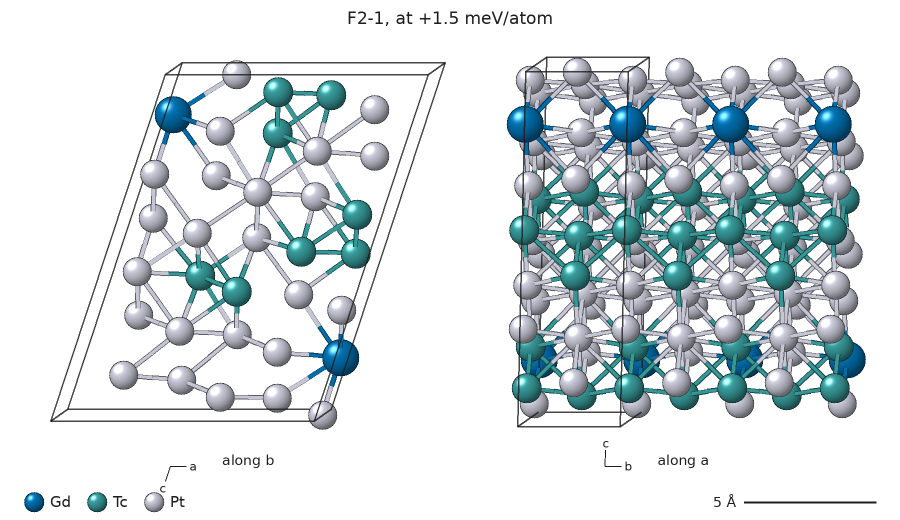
F2-1, at +1.5 meV/atom, seen along b (left) and along a (right), with its conventional cell outlined.

The special quasirandom structure of F2, relaxed:
Pm; a 10.093, b 3.935, c 13.981, α 90.0, β 109.3, γ 90.0
Gd 1b 0.972 0.500 0.855
Gd 1b 0.029 0.500 0.149
Tc 1b 0.148 0.500 0.723
Tc 1b 0.764 0.500 0.966
Tc 1a 0.942 0.000 0.687
Tc 1a 0.645 0.000 0.240
Tc 1a 0.121 0.000 0.596
Tc 1a 0.467 0.000 0.355
Tc 1b 0.288 0.500 0.336
Tc 1b 0.499 0.500 0.495
Pt 1a 0.414 0.000 0.062
Pt 1b 0.555 0.500 0.790
Pt 1b 0.738 0.500 0.672
Pt 1a 0.347 0.000 0.761
Pt 1a 0.997 0.000 0.000
Pt 1a 0.810 0.000 0.114
Pt 1a 0.179 0.000 0.878
Pt 1b 0.613 0.500 0.094
Pt 1a 0.756 0.000 0.822
Pt 1b 0.218 0.500 0.033
Pt 1a 0.583 0.000 0.940
Pt 1b 0.382 0.500 0.907
Pt 1b 0.920 0.500 0.557
Pt 1a 0.065 0.000 0.300
Pt 1a 0.247 0.000 0.184
Pt 1b 0.844 0.500 0.269
Pt 1a 0.529 0.000 0.644
Pt 1b 0.321 0.500 0.614
Pt 1b 0.674 0.500 0.386
Pt 1a 0.300 0.000 0.470
Pt 1a 0.701 0.000 0.530
Pt 1b 0.452 0.500 0.216
Pt 1b 0.093 0.500 0.442
Pt 1a 0.885 0.000 0.413
Gd has 12 or 15 neighbours at 2.78–3.96 Å (uncounted ones from 3.93); Tc has 10 to 12 neighbours at 2.51–3.04 Å (uncounted ones from 2.91); Pt has 4 to 13 neighbours at 2.63–3.96 Å (uncounted ones from 2.77).
Volume 15.41 Å³/atom. Energy +92.2 meV/atom.

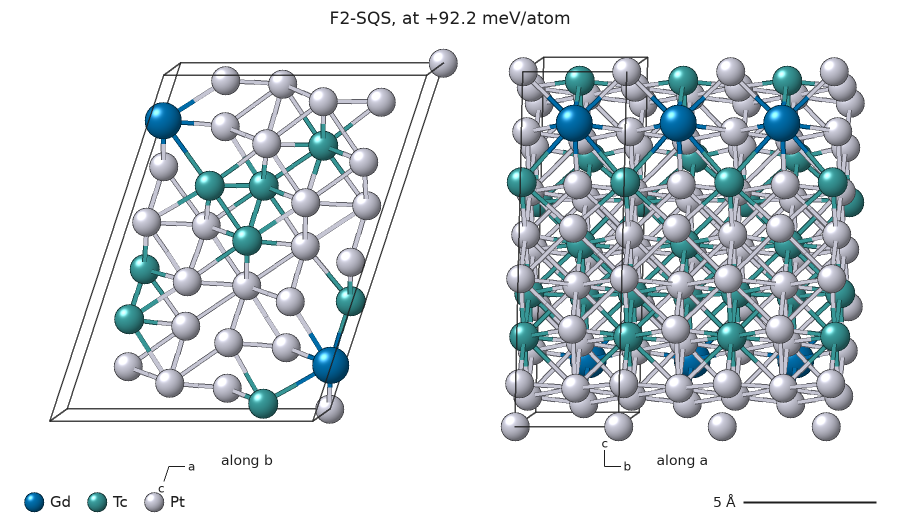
F2-SQS, at +92.2 meV/atom, seen along b (left) and along a (right), with its conventional cell outlined.

## Framework F3

Framework F3 was taken from state S157. In its cell of 34 atoms, Tc and Pt share sites, which gives 10518300 arrangements. With the shared sites taken as alike it has space group P2/m, and 4 symmetry operations map the cell on itself. 1481 distinct ones were relaxed. A lattice cluster expansion proposed most of them, by importance sampling, but every energy is the potential's own.

At 300 K, kT = 0.02585 eV. For F3, the 10 largest terms g exp(−ΔE/kT), with ΔE in eV for the cell of 34 atoms above its lowest ordering, and g the number of arrangements that an ordering stands for:
2 × exp(−0.0000/0.02585) = 2
22.31 × exp(−0.0944/0.02585) = 0.5786
2 × exp(−0.0583/0.02585) = 0.2096
8.569 × exp(−0.1036/0.02585) = 0.1556
0.7269 × exp(−0.0425/0.02585) = 0.1404
3.255 × exp(−0.0840/0.02585) = 0.1261
2 × exp(−0.1060/0.02585) = 0.03316
4.031 × exp(−0.1242/0.02585) = 0.03307
0.7373 × exp(−0.0814/0.02585) = 0.0316
2 × exp(−0.1139/0.02585) = 0.02441
The other 1471 orderings add 0.1647.
Z = 3.497, so F = −kT ln Z = -0.0324 eV for the cell, or -0.95 meV/atom. The mean ΔE is 0.0397 eV, so S = ln Z + ⟨ΔE⟩/kT = 1.252 + 1.535 = 2.787 k for the cell, against ln 10518300 = 16.169 k for a random arrangement.

At 900 K, kT = 0.07756 eV. For F3, the 10 largest terms g exp(−ΔE/kT), with ΔE in eV for the cell of 34 atoms above its lowest ordering, and g the number of arrangements that an ordering stands for:
22.31 × exp(−0.0944/0.07756) = 6.604
8.569 × exp(−0.1036/0.07756) = 2.252
2 × exp(−0.0000/0.07756) = 2
47.58 × exp(−0.2483/0.07756) = 1.937
195.4 × exp(−0.3614/0.07756) = 1.852
49.44 × exp(−0.2654/0.07756) = 1.614
45.57 × exp(−0.2666/0.07756) = 1.466
3.255 × exp(−0.0840/0.07756) = 1.101
27.69 × exp(−0.2589/0.07756) = 0.9826
149.5 × exp(−0.3917/0.07756) = 0.9575
The other 1471 orderings add 44.08.
Z = 64.85, so F = −kT ln Z = -0.3236 eV for the cell, or -9.52 meV/atom. The mean ΔE is 0.2802 eV, so S = ln Z + ⟨ΔE⟩/kT = 4.172 + 3.613 = 7.785 k for the cell, against ln 10518300 = 16.169 k for a random arrangement.

For F3 against temperature: the mean energy and the free energy of the arrangements (meV/atom above the lowest state, without vibrations), their entropy and heat capacity (k per atom), the lowest ordering's share, and the Warren–Cowley parameters of nearest shared sites (Tc-Pt), which are negative where unlike neighbours are commoner than by chance. Where the atoms' sizes differ much, that shell can miss the longer bonds, and since the parameters are normalised by the overall composition they can then pass their usual bounds. An ordering's symmetry copies count as arrangements here. A random arrangement's entropy is 0.476 k per atom.
100 K: E +8.0, F +7.8, S 0.021, C 0.005, lowest 100%, α 0.02
200 K: E +8.3, F +7.6, S 0.041, C 0.074, lowest 87%, α 0.02; 9.3% rests on samples worth 3 independent ones
300 K: E +9.2, F +7.1, S 0.082, C 0.115, lowest 57%, α 0.01; 32% rests on samples worth 3 independent ones
450 K: E +10.7, F +5.7, S 0.130, C 0.128, lowest 26%, α 0.01; 57% rests on samples worth 4 independent ones
600 K: E +12.5, F +3.7, S 0.170, C 0.152, lowest 12%, α 0.01; 69% rests on samples worth 8 independent ones
750 K: E +14.5, F +1.3, S 0.204, C 0.145, lowest 5.9%, α 0.00; 77% rests on samples worth 18 independent ones
900 K: E +16.3, F -1.5, S 0.229, C 0.129, lowest 3.1%, α -0.01; 82% rests on samples worth 36 independent ones
1050 K: E +17.9, F -4.6, S 0.248, C 0.121, lowest 1.8%, α -0.01; 85% rests on samples worth 60 independent ones
1200 K: E +19.4, F -7.9, S 0.264, C 0.119, lowest 1.1%, α -0.01; 88% rests on samples worth 86 independent ones
1500 K: E +22.5, F -15.1, S 0.291, C 0.122, lowest 0.5%, α -0.01; 92% rests on samples worth 140 independent ones
1800 K: E +25.7, F -22.9, S 0.313, C 0.122, lowest 0.2%, α -0.01; 94% rests on samples worth 173 independent ones

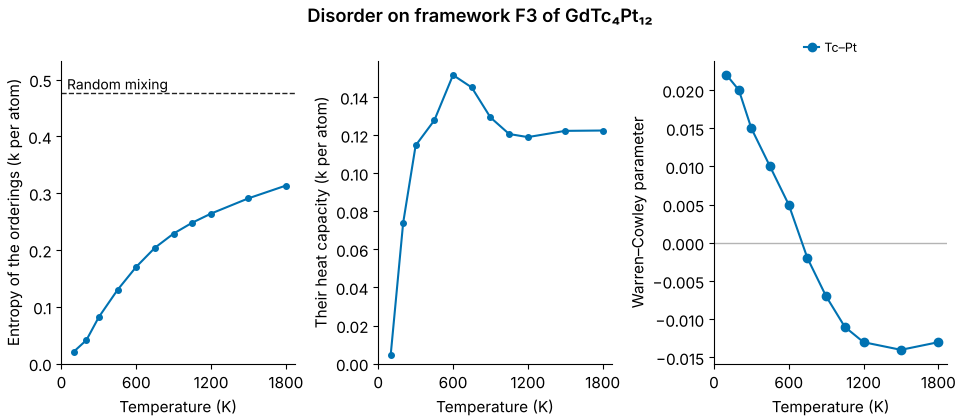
The orderings of framework F3 in equilibrium, without vibrations. Their entropy is 0.082 k per atom at 300 K and 0.229 at 900 K, against 0.476 for random mixing. A negative Warren–Cowley parameter means that unlike neighbours are commoner than by chance.

The lowest ordering of F3:
Pm; a 10.122, b 3.906, c 14.035, α 90.0, β 109.8, γ 90.0
Gd 1a 0.810 0.000 0.479
Gd 1a 0.284 0.000 0.836
Tc 1a 0.328 0.000 0.127
Tc 1b 0.137 0.500 0.097
Tc 1b 0.203 0.500 0.402
Tc 1b 0.735 0.500 0.042
Tc 1a 0.923 0.000 0.069
Tc 1b 0.419 0.500 0.565
Tc 1b 0.901 0.500 0.937
Tc 1a 0.233 0.000 0.533
Pt 1a 0.395 0.000 0.423
Pt 1a 0.523 0.000 0.019
Pt 1b 0.779 0.500 0.327
Pt 1b 0.595 0.500 0.450
Pt 1b 0.966 0.500 0.214
Pt 1a 0.703 0.000 0.900
Pt 1a 0.763 0.000 0.185
Pt 1a 0.564 0.000 0.298
Pt 1b 0.547 0.500 0.158
Pt 1a 0.002 0.000 0.364
Pt 1b 0.362 0.500 0.271
Pt 1a 0.164 0.000 0.240
Pt 1b 0.842 0.500 0.634
Pt 1b 0.029 0.500 0.509
Pt 1a 0.633 0.000 0.600
Pt 1b 0.313 0.500 0.992
Pt 1a 0.097 0.000 0.959
Pt 1a 0.458 0.000 0.712
Pt 1b 0.255 0.500 0.680
Pt 1b 0.066 0.500 0.807
Pt 1a 0.050 0.000 0.657
Pt 1b 0.501 0.500 0.871
Pt 1a 0.865 0.000 0.782
Pt 1b 0.662 0.500 0.747
Gd has 14 neighbours at 2.81–3.91 Å (uncounted ones from 3.95, among them Tc); Tc has 12 neighbours at 2.57–2.94 Å; Pt has 2 to 12 neighbours at 2.60–2.97 Å (uncounted ones from 2.79).
Volume 15.35 Å³/atom. Energy +8.0 meV/atom.

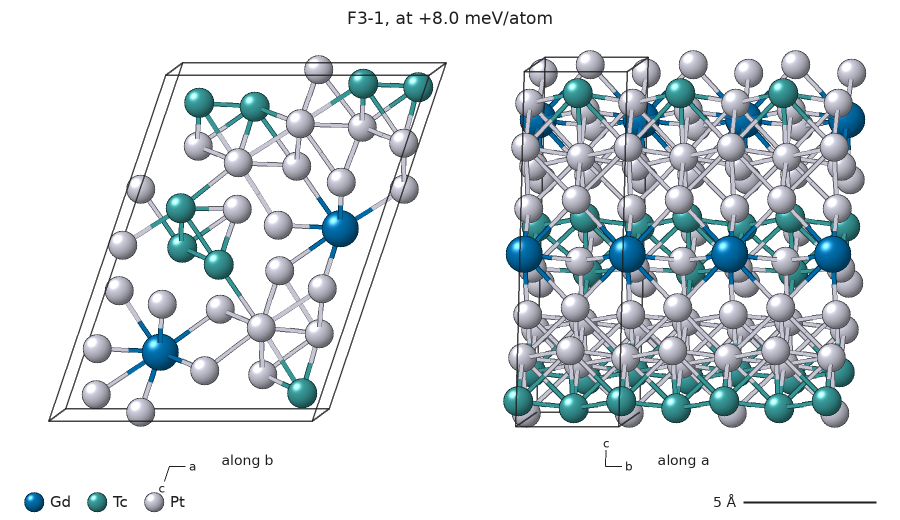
F3-1, at +8.0 meV/atom, seen along b (left) and along a (right), with its conventional cell outlined.

The special quasirandom structure of F3, relaxed:
Pm; a 10.143, b 3.924, c 13.982, α 90.0, β 109.8, γ 90.0
Gd 1b 0.814 0.500 0.479
Gd 1b 0.274 0.500 0.832
Tc 1a 0.967 0.000 0.218
Tc 1a 0.192 0.000 0.381
Tc 1b 0.163 0.500 0.246
Tc 1b 0.938 0.500 0.083
Tc 1b 0.627 0.500 0.607
Tc 1a 0.316 0.000 0.996
Tc 1b 0.467 0.500 0.715
Tc 1a 0.507 0.000 0.869
Pt 1b 0.394 0.500 0.420
Pt 1b 0.337 0.500 0.128
Pt 1b 0.512 0.500 0.010
Pt 1a 0.129 0.000 0.100
Pt 1a 0.785 0.000 0.326
Pt 1a 0.599 0.000 0.453
Pt 1b 0.691 0.500 0.897
Pt 1b 0.761 0.500 0.184
Pt 1b 0.575 0.500 0.301
Pt 1a 0.548 0.000 0.156
Pt 1b 0.001 0.500 0.361
Pt 1a 0.732 0.000 0.043
Pt 1a 0.368 0.000 0.275
Pt 1a 0.831 0.000 0.632
Pt 1a 0.034 0.000 0.509
Pt 1b 0.104 0.500 0.956
Pt 1a 0.432 0.000 0.569
Pt 1a 0.899 0.000 0.927
Pt 1a 0.263 0.000 0.685
Pt 1a 0.065 0.000 0.806
Pt 1b 0.045 0.500 0.656
Pt 1b 0.233 0.500 0.539
Pt 1b 0.861 0.500 0.776
Pt 1a 0.659 0.000 0.747
Gd has 12 or 14 neighbours at 2.76–3.92 Å (uncounted ones from 3.92); Tc has 10 or 12 neighbours at 2.57–3.04 Å (uncounted ones from 2.99); Pt has 1 to 12 neighbours at 2.64–2.94 Å (uncounted ones from 2.77).
Volume 15.40 Å³/atom. Energy +99.9 meV/atom.

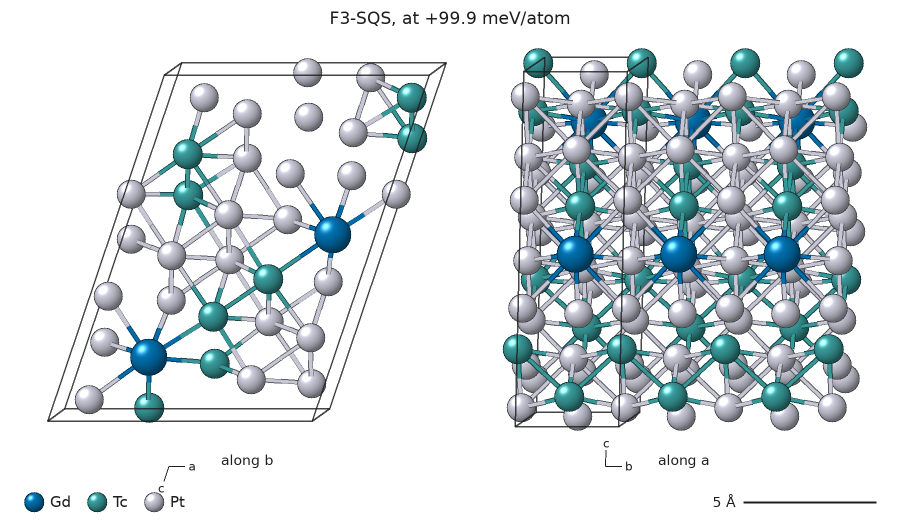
F3-SQS, at +99.9 meV/atom, seen along b (left) and along a (right), with its conventional cell outlined.

## Competing phases

40 phases of these elements were relaxed in the same potential. They are known or predicted structures, some with an element swapped. The lowest mixture of them with the composition GdTc4Pt12, by shares of the atoms, with formation energies in eV per atom:
0.1176 of GdPt3 (Pm-3m), -0.9007
0.1765 of GdPt5 (P6/mmm), -0.6284
0.7059 of TcPt2 (I4/mmm), -0.1756
The mixture's formation energy is -0.3408 and that of the lowest state of GdTc4Pt12 is -0.2892 eV per atom, so the crystal lies 51.7 meV/atom above the mixture at 0 K, without zero-point energy. At 0 K in this potential, GdTc4Pt12 is unstable against decomposition into GdPt3, GdPt5 and TcPt2. A competing phase that the list lacks would raise that height.

Other phases, with the space group that each started in, its formation energy in eV per atom and its height in meV per atom above that mixture's plane:
Tc4Pt5 (Fmm2) -0.203, +3
TcPt3 (P4/mmm) -0.149, +3
Gd2Pt7 (R-3m) -0.805, +4
Tc2Pt7 (C2/m) -0.138, +7
GdPt3 (R-3m) -0.884, +17
Tc4Pt5 (I4/mmm) -0.185, +22
TcPt4 (I4/m) -0.114, +25
Tc3Pt (P63/mmc) -0.255, +35
TcPt5 (P4/mmm) -0.094, +35
TcPt3 (I4/mmm) -0.102, +51
TcPt8 (I4/mmm) -0.056, +59
Gd2Pt17 (P63/mmc) -0.347, +81
Pt (Fm-3m) 0.000, +84
GdPt2 (Fd-3m) -1.068, +105
Pt (P63/mmc) 0.059, +143
Pt (Im-3m) 0.106, +189
Gd3Pt5 (P-62m) -1.068, +241
Tc (P63/mmc) 0.000, +360
Tc (P63/mmc) 0.016, +376
Gd3Pt4 (R-3) -1.105, +379
Tc (Fm-3m) 0.061, +420
GdPt (Pnma) -1.160, +558
GdPt (Cmcm) -1.158, +560
GdTc12 (I4/mmm) 0.038, +628
Gd5Pt4 (Pnma) -1.058, +841
Gd3Pt2 (R-3) -0.980, +1064
Gd3Pt2 (P4/mbm) -0.970, +1075
Gd3Pt2 (C2/m) -0.944, +1100
Gd5Pt3 (P63/mcm) -0.906, +1220
GdTc2 (P63/mmc) -0.096, +1261
GdTc2 (Fd-3m) -0.071, +1286
Gd2Pt (Pnma) -0.849, +1414
Gd7Pt3 (P63mc) -0.768, +1604
Gd3Pt (Pnma) -0.638, +1897
Gd (P63/mmc) 0.000, +3352
Gd (R-3m) 0.011, +3363
Gd (P63/mmc) 0.015, +3367

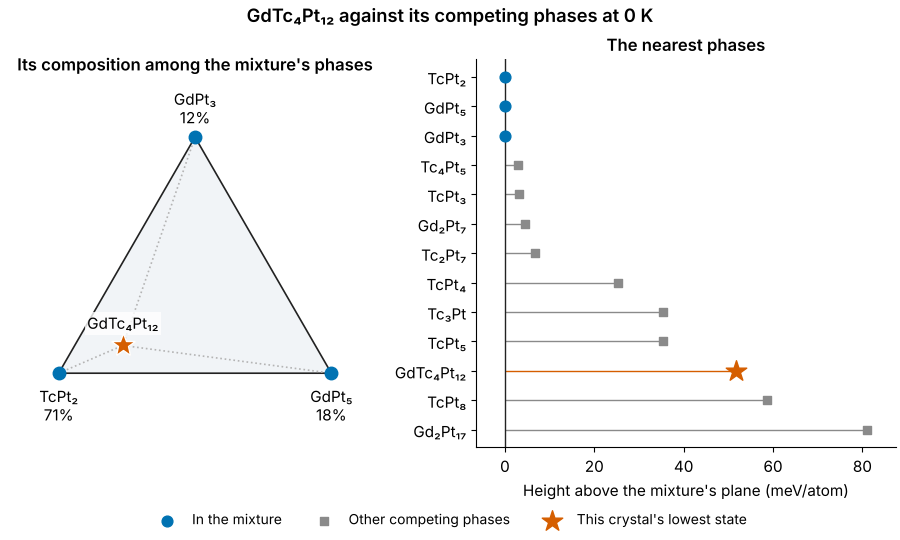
At 0 K the lowest state of GdTc4Pt12 lies 51.7 meV/atom above the lowest mixture of the competing phases that were tried, which by shares of the atoms is 71% TcPt2, 18% GdPt5 and 12% GdPt3. On the right, the lowest form of each nearby phase is set against a plane through the mixture's energies.

## The polymorphs against temperature

A polymorph is one ordered structure, or one framework with all its orderings, and states of nearly the same structure count as one. Its free energy is its static energy, with the free energy of its own orderings if it has any, plus harmonic vibrations, which for a framework are interpolated between those of up to three orderings. The symmetry copies of a framework's lowest ordering don't count as entropy in it. Polymorphs don't mix: at each temperature the crystal takes the one of lowest free energy. The harmonic estimate flatters floppy frameworks, above all when hot, and knows nothing of melting. Orderings are worked out for only a few frameworks at most, so any other polymorph has no entropy of mixing, and its free energy is an upper bound.

The polymorphs in order of free energy at 300 K, with the space group (at a tolerance of its own, so it can differ from the other tables') and the volume in Å³/atom of the lowest state, and the energy in meV per atom above the products: static, and then the free energy at 100, 300, 600 and 900 K:
F1, Cm, 15.37: +51.7; +51.7, +50.4, +45.7, +38.6 (orderings of one framework)
F2, Pm, 15.35: +53.2; +53.4, +52.5, +48.3, +42.4 (orderings of one framework)
F3, Pm, 15.35: +59.7; +60.0, +60.2, +57.5, +52.9 (orderings of one framework)
S260, Cm, 15.35: +61.6; +61.2, +61.1, +60.5, +60.0 (its lowest state is S255)
S664, Pm, 15.37: +67.1; +66.9, +66.9, +66.1, +65.3 (its lowest state is S625; vibrations borrowed from the most alike state)
S825, C2/m, 15.38: +70.0; +69.4, +69.1, +68.2, +67.4

Would GdTc4Pt12 split into other compounds? At each temperature in K, its lowest polymorph, that polymorph's free energy in meV per atom above the products', so that it splits where this is positive, and the reaction:
0 (static): S1, +51.7; 2 GdTc4Pt12 → GdPt3 + GdPt5 + 8 TcPt2
100: F1, +51.7; 3 GdTc4Pt12 → 3 GdPt5 + Tc4Pt5 + 8 TcPt2
200: F1, +51.2; 3 GdTc4Pt12 → 3 GdPt5 + Tc4Pt5 + 8 TcPt2
300: F1, +50.4; 3 GdTc4Pt12 → 3 GdPt5 + Tc4Pt5 + 8 TcPt2
450: F1, +48.4; 3 GdTc4Pt12 → 3 GdPt5 + Tc4Pt5 + 8 TcPt2
600: F1, +45.7; 3 GdTc4Pt12 → 3 GdPt5 + Tc4Pt5 + 8 TcPt2
750: F1, +42.3; 3 GdTc4Pt12 → 3 GdPt5 + Tc4Pt5 + 8 TcPt2
900: F1, +38.6; 3 GdTc4Pt12 → 3 GdPt5 + Tc4Pt5 + 8 TcPt2

In this potential, at 100, 200, 300, 450, 600, 750 and 900 K GdTc4Pt12 is unstable, and would split into GdPt5, Tc4Pt5 and TcPt2. The products are the lowest mixture of the competing phases at each temperature, as ordered harmonic solids or ideal gases at 1 bar. There are no liquids, so a temperature at which a gas appears is rough. They form no solid solutions, which flatters a hot crystal. Nothing here says how fast it would split. Among the products at 0 K, GdPt5 came from a known structure with an element swapped.

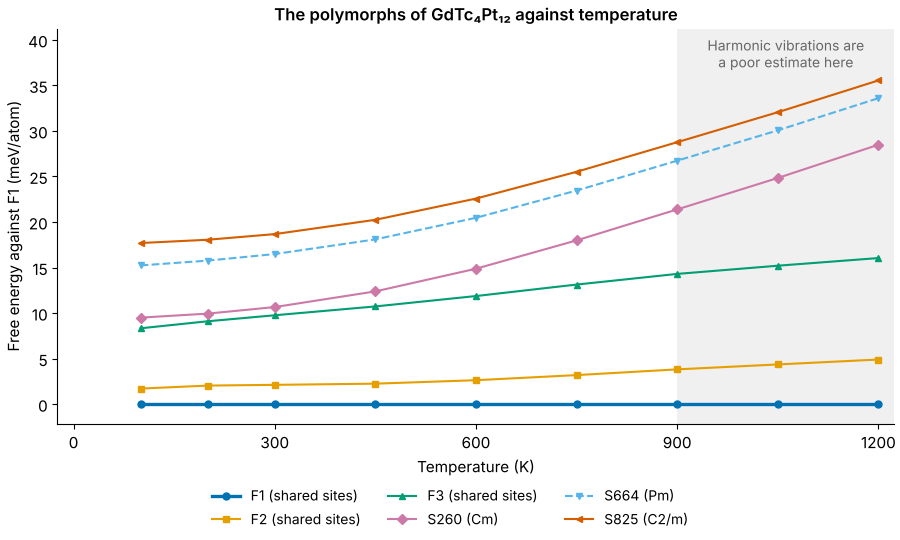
The free energies of the 6 polymorphs that come nearest to the lowest at some temperature up to 900 K, each with harmonic vibrations and any orderings of its own. The lowest is F1 from 100 to 900 K. The next is F2 at 300 K, 2.1 meV/atom higher, and F2 at 900 K, 3.8 meV/atom higher. Dashed lines are rough: S664 has a like state's vibrations.

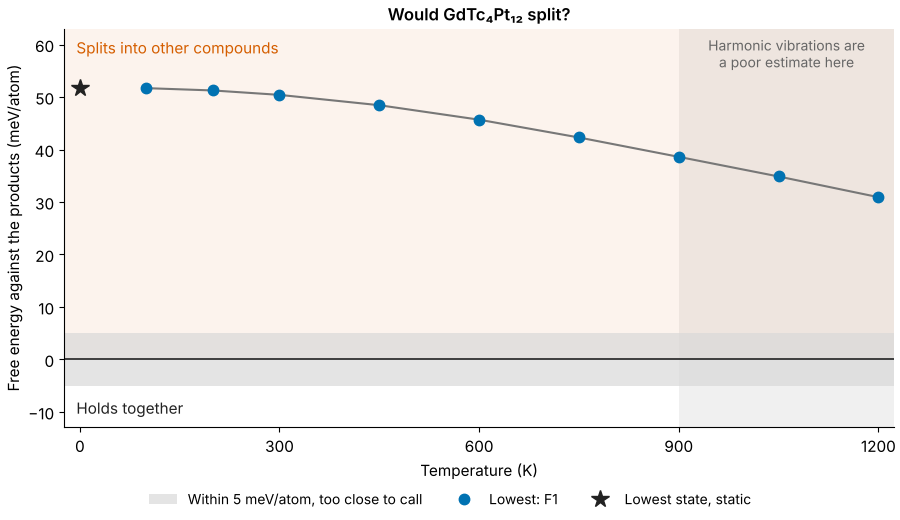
The free energy of the lowest polymorph against the lowest products at each temperature, in the learned potential with harmonic vibrations on both sides. It lies at +50.4 meV/atom at 300 K and +38.6 at 900 K. The products are GdPt5, Tc4Pt5 and TcPt2 at 300 K, and the same at 900 K. They form no solid solutions, and nothing is allowed to melt.
